# Inelastic neutron scattering: Mg5Zn4O2F14, polymorph F2

The nominal charges in Mg5Zn4O2F14 are Mg +2, Zn +2, O -2 and F -1.

The phonons here are calculated in the learned interatomic potential that was used for the structure search.

A neutron that creates a phonon loses that phonon's energy, so the scattering at each momentum transfer Q maps the spectrum. For one mode of angular frequency ω and eigenvector e, the strength is |Σ b·exp(−Q·U·Q/2)·(Q·e)/√m|²·(n + 1)·ħ/(2ω). Σ runs over the primitive cell's N atoms, b is the natural element's coherent scattering length in pymatgen's table, U the atom's mean square displacement, m its mass and n the mode's occupation. The dynamical matrix is taken at Q with the atoms' positions in its phases, so e already holds the phase factor through which the atoms interfere. S(Q, E) is the sum of the strengths in an energy bin, averaged over the directions of Q, and divided by N and by the bin's width. Modes under 0.1 THz are left out.

Polymorph F2 is an ensemble of orderings, and the values are those of ordering F2-1 (Cm, 25 atoms) alone. It stands for 97% of the weight at 300 K, which is its own and that of any other orderings that weren't calculated and are assigned to it. It is periodic, so disorder among the sites isn't included.

## Polymorph F2

The phonons are the learned potential's, from a supercell of 2925 atoms. In each of 40 shells of Q, 0.25 1/Å thick, 100 vectors were drawn at random. The table gives S(Q, E) in thousandths of fm² per meV and atom, averaged over ranges of Q in 1/Å. Empty rows are skipped. Below the optical modes the scattering comes from few of the vectors, and is the least sure. Warming fills the low modes, but its thermal factor also weakens every one-phonon line, so the warm spectrum can lie under the cold one at high energies.

| Energy (meV) | 20 K, Q 0 to 2 | 20 K, Q 2 to 4 | 20 K, Q 4 to 6 | 20 K, Q 6 to 8 | 20 K, Q 8 to 10 | 300 K, Q 2 to 10 |
| --- | --- | --- | --- | --- | --- | --- |
| 0.0 to 2.1 | 0.1 | 0.7 | 4.6 | 5.4 | 2.1 | 27.2 |
| 2.1 to 4.1 | 0.2 | 5.0 | 5.4 | 5.9 | 15.1 | 44.6 |
| 4.1 to 6.2 | 0.2 | 4.7 | 10.0 | 21.1 | 28.1 | 62.6 |
| 6.2 to 8.2 | 0.2 | 6.6 | 14.7 | 35.9 | 48.7 | 79.5 |
| 8.2 to 10.3 | 0.5 | 12.3 | 30.8 | 66.1 | 72.6 | 111.8 |
| 10.3 to 12.3 | 0.9 | 21.1 | 43.5 | 90.5 | 116.5 | 140.8 |
| 12.3 to 14.4 | 0.9 | 15.8 | 45.0 | 96.0 | 113.3 | 122.9 |
| 14.4 to 16.4 | 1.0 | 20.3 | 50.8 | 102.3 | 129.7 | 124.1 |
| 16.4 to 18.5 | 1.2 | 24.0 | 61.4 | 118.8 | 163.7 | 136.2 |
| 18.5 to 20.5 | 1.7 | 24.1 | 63.3 | 126.0 | 157.4 | 126.9 |
| 20.5 to 22.6 | 1.9 | 24.3 | 59.8 | 115.7 | 160.3 | 113.7 |
| 22.6 to 24.6 | 1.8 | 25.2 | 59.4 | 119.0 | 157.7 | 107.3 |
| 24.6 to 26.7 | 2.0 | 18.4 | 45.8 | 93.5 | 126.9 | 81.0 |
| 26.7 to 28.8 | 1.8 | 16.0 | 39.1 | 76.2 | 106.2 | 65.4 |
| 28.8 to 30.8 | 1.7 | 13.7 | 32.3 | 66.0 | 91.1 | 54.0 |
| 30.8 to 32.9 | 1.7 | 14.9 | 36.7 | 74.5 | 105.2 | 59.9 |
| 32.9 to 34.9 | 1.4 | 12.5 | 28.3 | 57.0 | 80.4 | 45.0 |
| 34.9 to 37.0 | 1.7 | 18.1 | 41.3 | 78.9 | 111.2 | 61.9 |
| 37.0 to 39.0 | 1.3 | 12.7 | 32.1 | 59.5 | 86.6 | 46.5 |
| 39.0 to 41.1 | 1.4 | 12.2 | 31.8 | 59.2 | 87.1 | 45.3 |
| 41.1 to 43.1 | 1.9 | 11.3 | 30.1 | 47.0 | 77.5 | 38.7 |
| 43.1 to 45.2 | 1.8 | 8.4 | 23.7 | 41.6 | 67.6 | 32.4 |
| 45.2 to 47.2 | 2.1 | 10.8 | 27.1 | 45.7 | 71.9 | 35.2 |
| 47.2 to 49.3 | 1.1 | 8.6 | 23.7 | 36.6 | 59.4 | 28.8 |
| 49.3 to 51.4 | 1.5 | 10.0 | 26.1 | 44.1 | 70.6 | 33.6 |
| 51.4 to 53.4 | 1.5 | 8.3 | 22.6 | 37.4 | 62.7 | 28.9 |
| 53.4 to 55.5 | 1.5 | 7.5 | 21.0 | 33.6 | 55.5 | 25.7 |
| 55.5 to 57.5 | 1.1 | 5.4 | 14.3 | 23.7 | 35.0 | 17.0 |
| 57.5 to 59.6 | 1.5 | 6.9 | 19.3 | 29.9 | 50.1 | 22.8 |
| 59.6 to 61.6 | 1.4 | 4.7 | 14.8 | 21.0 | 39.4 | 17.0 |
| 61.6 to 63.7 | 2.3 | 8.4 | 23.8 | 38.7 | 66.0 | 29.0 |
| 63.7 to 65.7 | 1.2 | 4.7 | 13.5 | 22.2 | 39.1 | 16.8 |
| 65.7 to 67.8 | 1.5 | 5.8 | 16.4 | 28.0 | 43.0 | 19.7 |
| 67.8 to 69.8 | 0.9 | 3.8 | 10.1 | 16.9 | 27.6 | 12.2 |
| 69.8 to 71.9 | 0.6 | 2.9 | 6.4 | 12.4 | 17.1 | 8.1 |
| 71.9 to 73.9 | 0.4 | 2.3 | 6.0 | 11.2 | 15.3 | 7.3 |
| 73.9 to 76.0 | 0.4 | 2.2 | 6.1 | 7.9 | 15.1 | 6.6 |
| 76.0 to 78.1 | 0.6 | 2.5 | 6.1 | 10.2 | 17.7 | 7.6 |
| 78.1 to 80.1 | 0.0 | 0.0 | 0.1 | 0.1 | 0.1 | 0.1 |

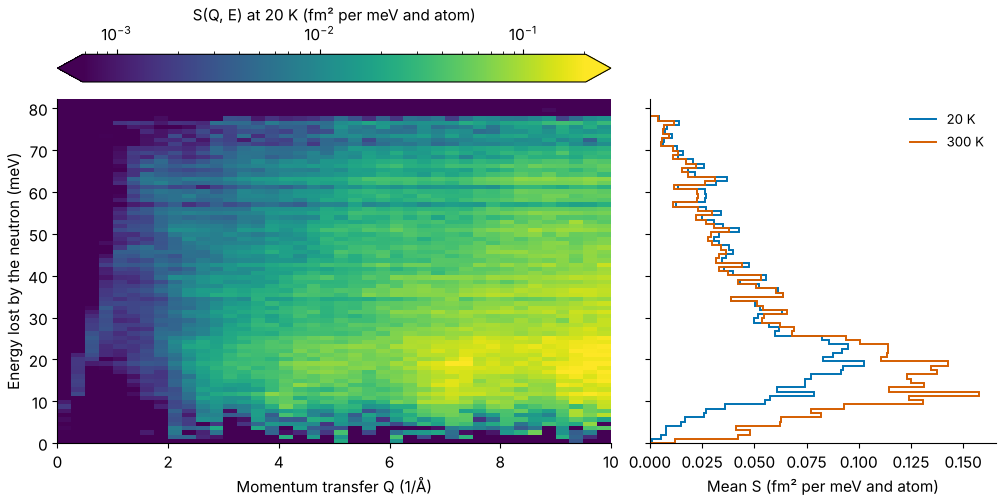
The coherent one-phonon scattering by a powder of F2 at 20 K (left, on a logarithmic scale), and its mean over Q from 2 to 10 1/Å at two temperatures (right). The speckle comes from sampling 100 vectors in each shell of Q.

These are the peaks of the mean spectrum at 20 K. A peak is a bin, 1.03 meV wide, that stands over three combined standard errors above the dip between it and any higher one. The search starts after the first bin that lies wholly above 0.1 THz, and at most the ten highest are listed.

| Energy (meV) | THz | S (fm² per meV and atom) | Standard error of S over ten batches of directions |
| --- | --- | --- | --- |
| 11.8 | 2.86 | 0.0784 | ±0.0021 |
| 19.0 | 4.59 | 0.1026 | ±0.0019 |
| 23.1 | 5.59 | 0.0950 | ±0.0026 |
| 31.3 | 7.57 | 0.0631 | ±0.0018 |
| 35.4 | 8.57 | 0.0636 | ±0.0014 |
| 39.5 | 9.56 | 0.0554 | ±0.0017 |
| 42.6 | 10.31 | 0.0473 | ±0.0008 |
| 45.7 | 11.05 | 0.0399 | ±0.0004 |
| 50.8 | 12.29 | 0.0425 | ±0.0006 |
| 63.2 | 15.27 | 0.0370 | ±0.0008 |

## Limits

The bars cover the sampling alone. Incoherent scattering, absorption, scattering by several phonons and the modes' widths are left out, as is which Q and E an instrument can reach. With the force constants interpolated between the supercell's own wave vectors, F2 has imaginary modes down to 0.42i THz, which are left out of any sum that meets them. At q = (2/3, 0, 0) in the conventional cell's reciprocal axes, interpolation gives 0.42i THz, and a supercell that holds that wave vector gives 0.48 THz. So that mode is an artefact of the interpolation. False softness tends to overstate the atoms' thermal motion, and makes other values that hang on the lowest modes less sure. No separate long-range electric term is added to the phonons, so the splitting of longitudinal from transverse optical modes is missing at Γ and rough near it.
